# The electronic structure of YbUCr2Se6, state by state (part 2 of 3)

The nominal charges in YbUCr2Se6 are Yb +3, U +3, Cr +3 and Se -2. A search with the open learned potential PET-OMat (pet-omat-s v1.0.0), an open potential that learned PBE found its low states, of which a few were chosen to stand for the rest. The states were relaxed in DFT (VASP 6.6.1, r²SCAN+rVV10, PAW, a cutoff of 600 eV, no spin-orbit coupling and no U), keeping their symmetry. They were picked by the potential's energies, as the lowest states of the close polymorphs and of some unlike ones, with samples of the orderings, so some low states are left out. The relaxations used a coarser k-mesh than the final energies and bands. Spins started parallel, so other magnetic orders weren't tried here. A structure is given by its space group, its conventional cell in Å and degrees, and one atom of each site, with its Wyckoff position and fractional coordinates. Wave vectors and meshes refer to the primitive cell that was calculated, which isn't always the one printed. An atom's neighbours are those within 1.2 times the distance of its nearest, with each distance scaled by the two atoms' covalent radii, and any within the sum of those radii.

F2-2, an ordering of polymorph F2, has 10 atoms in the cell that was calculated.
Its relaxation, from the learned potential's structure, with the volume in Å³/atom, the pressure in GPa, the largest force in eV/Å and the energy in meV/atom above the last step's:
21.526 +0.08 0.459 +5.83
21.098 +1.30 0.452 +7.18
21.506 -0.18 0.096 +0.16
21.408 +0.90 0.016 +0.03
21.516 -0.03 0.068 +0.08
21.509 -0.76 0.041 -0.06
21.401 +0.16 0.145 +0.38
21.439 -0.11 0.030 -0.01
21.418 +0.32 0.026 +0.01
21.428 -0.09 0.009 0.00
21.423 +0.15 0.004 0.00
Relaxed:
Amm2; a 9.306, b 3.837, c 11.999, α 90.0, β 90.0, γ 90.0
Yb 2a 0.000 0.500 0.253
U 2b 0.500 0.000 0.247
Cr 4c 0.247 0.500 0.500
Se 2a 0.000 0.000 0.079
Se 2b 0.500 0.500 0.425
Se 4c 0.699 0.500 0.139
Se 4c 0.798 0.000 0.363
Yb has 8 Se at 2.84–3.12 Å; U has 8 Se at 2.87–3.10 Å; Cr has 6 Se at 2.49–2.59 Å.
By those neighbours, the Yb polyhedra share faces with one another and form chains; the U polyhedra share faces with one another and form chains; the Cr polyhedra share corners and edges with one another and form sheets. All the bonds between cations and anions together form a three-dimensional network.

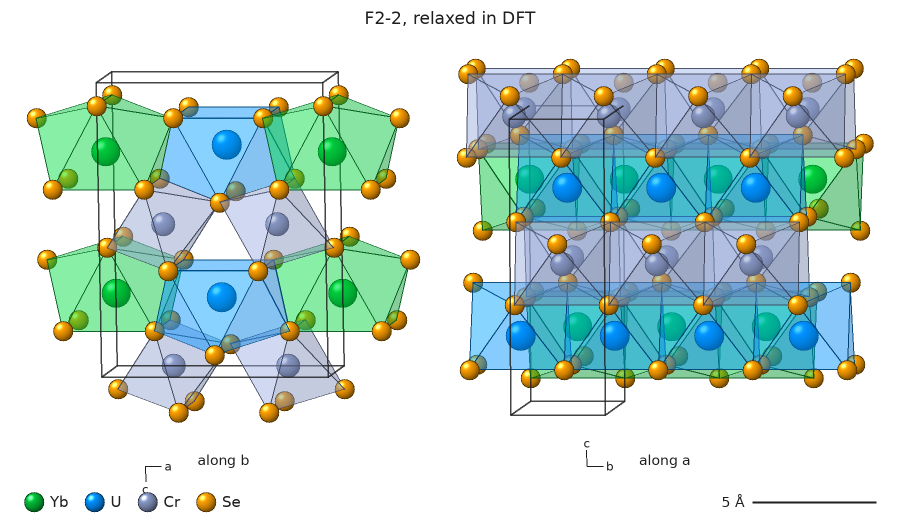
F2-2, relaxed in DFT, seen along b (left) and along a (right), with its conventional cell outlined. Polyhedra are drawn round Yb, U and Cr.

F2-4, an ordering of polymorph F2, has 40 atoms in the cell that was calculated.
Its relaxation, from the learned potential's structure, with the volume in Å³/atom, the pressure in GPa, the largest force in eV/Å and the energy in meV/atom above the last step's:
21.563 -0.38 0.492 +5.68
21.563 -0.42 0.466 +4.50
21.134 +1.27 0.474 +4.51
21.383 +0.34 0.175 -1.07
21.392 +0.31 0.279 -0.94
21.383 +0.33 0.233 +14.45
21.383 +0.30 0.177 0.00
The relaxation didn't finish. Its last structure:
Pm; a 7.658, b 9.321, c 11.983, α 90.0, β 90.0, γ 90.0
Yb 1a 0.249 0.000 0.748
Yb 1a 0.501 0.000 0.246
Yb 1b 0.750 0.500 0.255
Yb 1a 0.750 0.000 0.748
U 1b 0.999 0.500 0.754
U 1a 0.998 0.000 0.247
U 1b 0.252 0.500 0.250
U 1b 0.499 0.500 0.756
Cr 2c 0.250 0.751 0.501
Cr 2c 0.999 0.249 0.000
Cr 2c 0.750 0.749 0.500
Cr 2c 0.500 0.246 0.001
Se 1a 0.249 0.000 0.422
Se 1b 0.249 0.500 0.576
Se 2c 0.002 0.299 0.362
Se 2c 0.248 0.200 0.138
Se 2c 0.249 0.701 0.862
Se 2c 0.000 0.798 0.637
Se 1a 0.000 0.000 0.923
Se 1b 0.997 0.500 0.076
Se 1a 0.750 0.000 0.422
Se 1b 0.748 0.500 0.575
Se 2c 0.498 0.300 0.362
Se 2c 0.752 0.200 0.139
Se 2c 0.750 0.701 0.862
Se 2c 0.500 0.798 0.637
Se 1a 0.499 0.000 0.922
Se 1b 0.504 0.500 0.075
Yb has 8 Se at 2.83–3.12 Å; U has 8 Se at 2.83–3.12 Å; Cr has 6 Se at 2.48–2.59 Å.
By those neighbours, the Yb polyhedra share edges and faces with one another and form chains; the U polyhedra share edges and faces with one another and form chains; the Cr polyhedra share corners and edges with one another and form sheets. All the bonds between cations and anions together form a three-dimensional network.

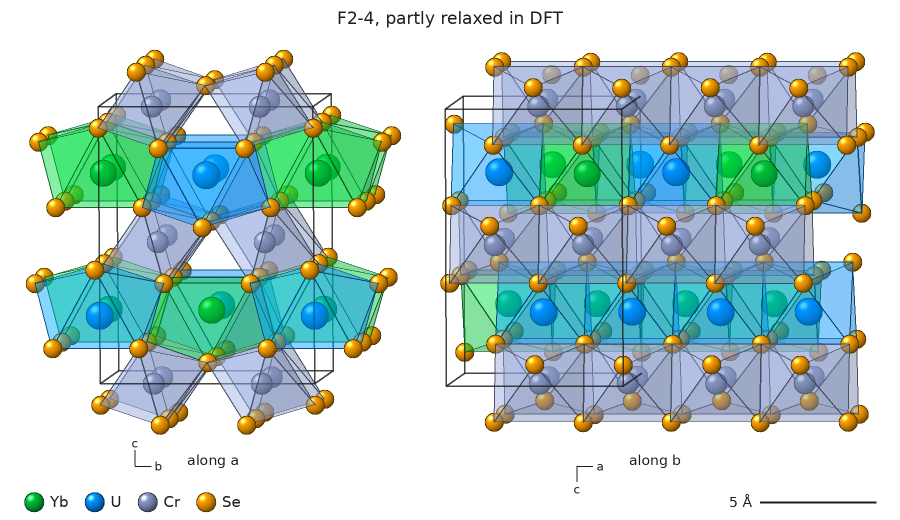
F2-4, partly relaxed in DFT, seen along a (left) and along b (right), with its conventional cell outlined. Polyhedra are drawn round Yb, U and Cr.

Volume 21.38 Å³/atom. Energy 0.0 meV/atom above DFT's lowest, where the learned potential had +10.3 above its own lowest of these.
On the final k-mesh, 3×3×2, the largest force is 0.188 eV/Å.
It is a metal, with 0.519 states per eV and atom at the Fermi level (0.317 up and 0.202 down), whose weight in the atoms' spheres is 52% Yb f, 36% U f, 5% Cr d and 4% Se p.
The net moment's size is 34.48 μB for the 40 atoms, with Cr 2.81 to 2.90, Se -0.10 to -0.06, Yb -0.35 to 0.39 and U 2.26 to 2.52 in the atoms' spheres.
The relaxation and the bands in r²SCAN+rVV10 took 20195 s on 60 CPU cores (AMD EPYC), not counting earlier runs of it.
The density of states per eV and atom, smeared by 0.1 eV, against the energy in eV from the Fermi level. An orbital's share counts only what lies in the atoms' spheres. Energies with no states are left out. Columns: total, Cr d, Se p, Yb d, Yb f, U d, U f, up, down.
-6.4: 0.01 0.00 0.00 0.00 0.00 0.00 0.00 0.01 0.00
-6.2: 0.09 0.00 0.03 0.00 0.00 0.00 0.00 0.09 0.00
-6.0: 0.19 0.00 0.06 0.00 0.00 0.00 0.00 0.12 0.06
-5.8: 0.36 0.01 0.12 0.00 0.00 0.01 0.00 0.24 0.13
-5.6: 0.58 0.02 0.19 0.00 0.00 0.01 0.00 0.36 0.22
-5.4: 0.66 0.02 0.23 0.00 0.00 0.01 0.00 0.30 0.36
-5.2: 0.61 0.03 0.21 0.00 0.00 0.01 0.00 0.26 0.35
-5.0: 0.61 0.03 0.21 0.00 0.00 0.01 0.00 0.34 0.28
-4.8: 0.77 0.05 0.27 0.00 0.00 0.02 0.00 0.45 0.32
-4.6: 0.75 0.05 0.27 0.00 0.00 0.01 0.00 0.36 0.39
-4.4: 0.72 0.06 0.25 0.00 0.00 0.01 0.00 0.41 0.31
-4.2: 0.74 0.08 0.26 0.00 0.00 0.02 0.01 0.42 0.32
-4.0: 0.94 0.14 0.32 0.00 0.00 0.02 0.01 0.57 0.36
-3.8: 0.91 0.15 0.31 0.00 0.00 0.02 0.01 0.56 0.35
-3.6: 0.85 0.12 0.31 0.00 0.00 0.02 0.01 0.43 0.42
-3.4: 0.94 0.14 0.34 0.01 0.00 0.02 0.01 0.44 0.50
-3.2: 0.94 0.16 0.34 0.01 0.00 0.02 0.01 0.45 0.49
-3.0: 1.07 0.18 0.39 0.01 0.01 0.03 0.02 0.56 0.50
-2.8: 0.95 0.15 0.35 0.01 0.01 0.02 0.02 0.52 0.44
-2.6: 1.04 0.21 0.36 0.01 0.01 0.02 0.02 0.58 0.47
-2.4: 1.18 0.27 0.39 0.01 0.01 0.02 0.02 0.62 0.56
-2.2: 1.04 0.28 0.32 0.01 0.02 0.02 0.02 0.63 0.41
-2.0: 1.11 0.39 0.29 0.01 0.04 0.02 0.03 0.78 0.33
-1.8: 1.13 0.32 0.32 0.01 0.09 0.02 0.03 0.71 0.42
-1.6: 1.12 0.24 0.31 0.01 0.20 0.01 0.03 0.69 0.43
-1.4: 0.96 0.17 0.24 0.01 0.26 0.01 0.04 0.64 0.32
-1.2: 0.91 0.11 0.18 0.00 0.40 0.01 0.04 0.67 0.24
-1.0: 2.50 0.06 0.13 0.00 2.11 0.00 0.06 1.58 0.93
-0.8: 2.19 0.05 0.12 0.00 1.65 0.01 0.23 1.21 0.99
-0.6: 1.22 0.03 0.09 0.00 0.74 0.00 0.26 0.62 0.60
-0.4: 1.16 0.03 0.06 0.00 0.79 0.01 0.20 0.57 0.59
-0.2: 0.38 0.02 0.03 0.00 0.12 0.00 0.18 0.30 0.08
0.0: 0.64 0.03 0.02 0.00 0.36 0.01 0.18 0.35 0.29
0.2: 0.24 0.04 0.02 0.00 0.04 0.01 0.12 0.21 0.03
0.4: 0.32 0.11 0.03 0.00 0.00 0.01 0.11 0.30 0.02
0.6: 0.43 0.15 0.04 0.00 0.00 0.01 0.12 0.40 0.03
0.8: 0.54 0.18 0.06 0.00 0.00 0.02 0.17 0.49 0.06
1.0: 0.69 0.19 0.07 0.01 0.00 0.02 0.26 0.60 0.10
1.2: 0.78 0.18 0.07 0.01 0.00 0.02 0.36 0.58 0.21
1.4: 1.05 0.23 0.07 0.01 0.00 0.03 0.53 0.62 0.43
1.6: 1.26 0.27 0.07 0.01 0.00 0.03 0.64 0.55 0.71
1.8: 1.30 0.33 0.05 0.01 0.00 0.03 0.64 0.31 0.98
2.0: 1.20 0.39 0.04 0.01 0.00 0.03 0.49 0.19 1.01
2.2: 1.17 0.47 0.05 0.01 0.00 0.05 0.34 0.08 1.09
2.4: 1.23 0.55 0.06 0.01 0.00 0.06 0.29 0.10 1.14
2.6: 0.98 0.39 0.05 0.01 0.00 0.06 0.26 0.10 0.87
2.8: 0.80 0.28 0.05 0.01 0.00 0.06 0.23 0.11 0.69
3.0: 0.73 0.23 0.05 0.02 0.00 0.05 0.22 0.10 0.63
3.2: 0.62 0.14 0.04 0.02 0.00 0.08 0.15 0.19 0.43
3.4: 0.52 0.08 0.04 0.03 0.00 0.10 0.08 0.24 0.28
3.6: 0.53 0.06 0.04 0.04 0.00 0.11 0.04 0.28 0.25
3.8: 0.58 0.05 0.04 0.05 0.00 0.12 0.03 0.33 0.25
4.0: 0.55 0.04 0.04 0.06 0.00 0.12 0.03 0.27 0.27
4.2: 0.63 0.04 0.05 0.08 0.00 0.12 0.02 0.34 0.29
4.4: 0.69 0.04 0.05 0.09 0.00 0.12 0.02 0.35 0.35
4.6: 0.69 0.03 0.05 0.10 0.00 0.12 0.02 0.35 0.35

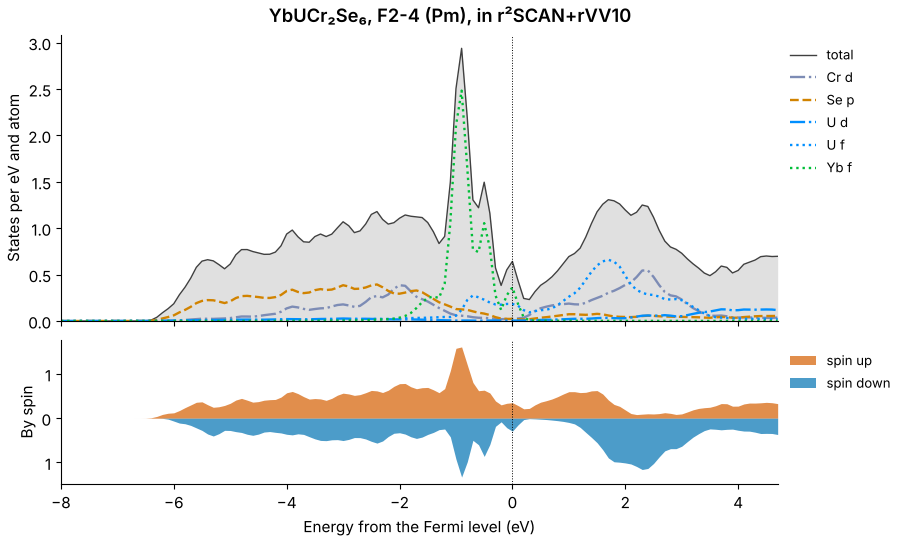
Density of states of F2-4, smeared by 0.1 eV. It is a metal. No bands along a path were calculated for this cell of 40 atoms.

F2-7, an ordering of polymorph F2, has 40 atoms in the cell that was calculated.
Its relaxation, from the learned potential's structure, with the volume in Å³/atom, the pressure in GPa, the largest force in eV/Å and the energy in meV/atom above the last step's:
21.561 -0.34 0.495 +5.33
21.133 +1.30 0.484 +6.18
21.419 +0.32 0.173 +0.25
21.419 +0.26 0.143 +0.16
21.850 -1.20 0.443 +1.86
21.586 -0.47 0.295 0.00
21.475 0.00 0.235 0.00
The relaxation didn't finish. Its last structure:
Pm; a 9.320, b 7.674, c 12.011, α 90.0, β 90.0, γ 90.0
Yb 1b 0.250 0.500 0.750
Yb 2c 0.750 0.749 0.749
Yb 1a 0.750 0.000 0.247
U 1b 0.749 0.500 0.243
U 2c 0.250 0.751 0.256
U 1a 0.250 0.000 0.753
Cr 2c 0.998 0.750 0.502
Cr 1b 0.499 0.500 0.999
Cr 1b 0.000 0.500 0.999
Cr 2c 0.501 0.750 0.502
Cr 1a 0.502 0.000 0.998
Cr 1a 0.998 0.000 0.998
Se 2c 0.750 0.749 0.422
Se 2c 0.250 0.752 0.576
Se 1b 0.450 0.500 0.362
Se 2c 0.548 0.750 0.138
Se 2c 0.051 0.751 0.861
Se 1b 0.952 0.500 0.638
Se 1b 0.750 0.500 0.924
Se 1b 0.250 0.500 0.077
Se 2c 0.449 0.751 0.861
Se 1b 0.548 0.500 0.638
Se 1b 0.049 0.500 0.362
Se 2c 0.951 0.750 0.138
Se 1a 0.449 0.000 0.361
Se 1a 0.952 0.000 0.638
Se 1a 0.750 0.000 0.922
Se 1a 0.250 0.000 0.077
Se 1a 0.547 0.000 0.638
Se 1a 0.050 0.000 0.361
Yb has 8 Se at 2.84–3.12 Å; U has 8 Se at 2.86–3.14 Å; Cr has 6 Se at 2.49–2.60 Å.
By those neighbours, the Yb polyhedra share edges and faces with one another and form isolated groups and sheets; the U polyhedra share edges and faces with one another and form isolated groups and sheets; the Cr polyhedra share corners and edges with one another and form sheets. All the bonds between cations and anions together form a three-dimensional network.

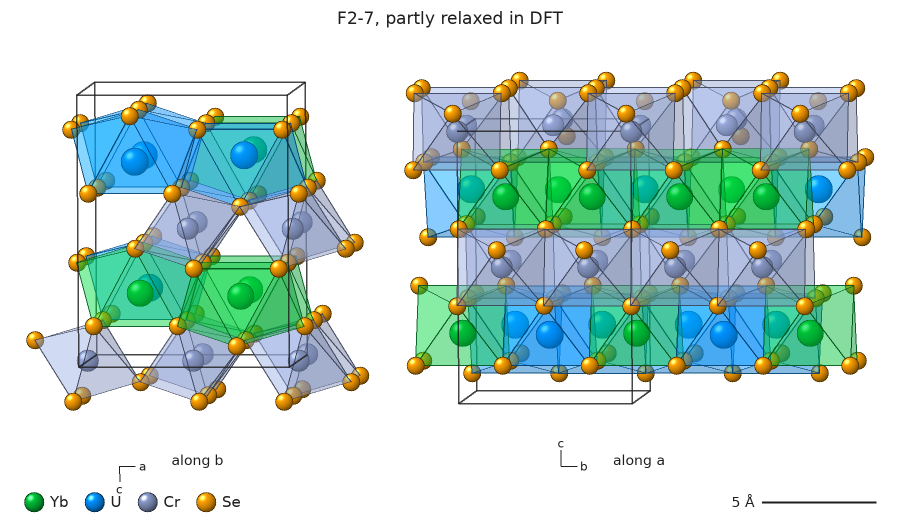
F2-7, partly relaxed in DFT, seen along b (left) and along a (right), with its conventional cell outlined. Polyhedra are drawn round Yb, U and Cr.

Volume 21.47 Å³/atom. Energy +5.0 meV/atom above DFT's lowest, where the learned potential had +11.2 above its own lowest of these.
On the final k-mesh, 3×3×2, the largest force is 0.128 eV/Å.
It is a metal, with 0.526 states per eV and atom at the Fermi level (0.264 up and 0.262 down), whose weight in the atoms' spheres is 51% Yb f, 36% U f, 6% Cr d and 5% Se p.
The net moment's size is 35.32 μB for the 40 atoms, with Cr 2.85 to 2.87, Se -0.10 to -0.06, Yb 0.34 to 0.40 and U 2.31 to 2.44 in the atoms' spheres.
The relaxation and the bands in r²SCAN+rVV10 took 26315 s on 60 CPU cores (AMD EPYC), not counting earlier runs of it.
The density of states per eV and atom, smeared by 0.1 eV, against the energy in eV from the Fermi level. An orbital's share counts only what lies in the atoms' spheres. Energies with no states are left out. Columns: total, Cr d, Se p, Yb d, Yb f, U d, U f, up, down.
-6.4: 0.01 0.00 0.00 0.00 0.00 0.00 0.00 0.01 0.00
-6.2: 0.09 0.00 0.03 0.00 0.00 0.00 0.00 0.09 0.00
-6.0: 0.18 0.00 0.06 0.00 0.00 0.00 0.00 0.11 0.07
-5.8: 0.35 0.01 0.12 0.00 0.00 0.01 0.00 0.23 0.12
-5.6: 0.54 0.02 0.18 0.00 0.00 0.01 0.00 0.34 0.21
-5.4: 0.65 0.02 0.22 0.00 0.00 0.01 0.00 0.31 0.34
-5.2: 0.61 0.02 0.21 0.00 0.00 0.01 0.00 0.25 0.36
-5.0: 0.60 0.03 0.21 0.00 0.00 0.01 0.00 0.33 0.27
-4.8: 0.76 0.05 0.27 0.00 0.00 0.02 0.00 0.44 0.32
-4.6: 0.76 0.05 0.27 0.00 0.00 0.01 0.00 0.38 0.38
-4.4: 0.73 0.06 0.25 0.00 0.00 0.01 0.00 0.40 0.33
-4.2: 0.76 0.08 0.26 0.00 0.00 0.02 0.01 0.44 0.32
-4.0: 0.93 0.13 0.32 0.00 0.00 0.02 0.01 0.55 0.37
-3.8: 0.92 0.15 0.32 0.00 0.00 0.02 0.01 0.57 0.36
-3.6: 0.86 0.12 0.31 0.00 0.00 0.02 0.01 0.45 0.41
-3.4: 0.90 0.13 0.33 0.00 0.00 0.02 0.01 0.42 0.48
-3.2: 0.96 0.16 0.35 0.01 0.00 0.02 0.01 0.46 0.50
-3.0: 1.03 0.18 0.37 0.01 0.00 0.02 0.01 0.55 0.48
-2.8: 0.98 0.16 0.36 0.01 0.01 0.02 0.01 0.52 0.46
-2.6: 1.08 0.21 0.37 0.01 0.01 0.02 0.02 0.60 0.47
-2.4: 1.17 0.27 0.39 0.01 0.02 0.02 0.02 0.62 0.55
-2.2: 1.08 0.29 0.33 0.01 0.03 0.02 0.02 0.66 0.41
-2.0: 1.13 0.39 0.30 0.01 0.05 0.02 0.02 0.78 0.35
-1.8: 1.11 0.31 0.31 0.01 0.10 0.02 0.03 0.71 0.40
-1.6: 1.11 0.24 0.29 0.01 0.22 0.01 0.03 0.73 0.37
-1.4: 0.95 0.16 0.25 0.01 0.25 0.01 0.04 0.66 0.29
-1.2: 1.21 0.11 0.19 0.00 0.67 0.01 0.05 0.94 0.27
-1.0: 2.72 0.06 0.13 0.00 2.30 0.00 0.08 1.86 0.86
-0.8: 1.73 0.05 0.12 0.00 1.24 0.00 0.18 1.04 0.69
-0.6: 1.36 0.04 0.09 0.00 0.83 0.00 0.30 0.53 0.84
-0.4: 1.06 0.03 0.07 0.00 0.63 0.00 0.24 0.38 0.68
-0.2: 0.28 0.01 0.03 0.00 0.11 0.00 0.10 0.17 0.12
0.0: 0.68 0.03 0.03 0.00 0.35 0.01 0.22 0.30 0.37
0.2: 0.25 0.05 0.02 0.00 0.03 0.00 0.12 0.22 0.03
0.4: 0.27 0.10 0.02 0.00 0.00 0.01 0.08 0.26 0.01
0.6: 0.48 0.17 0.05 0.00 0.00 0.02 0.15 0.45 0.03
0.8: 0.59 0.19 0.06 0.00 0.00 0.02 0.19 0.53 0.06
1.0: 0.65 0.16 0.07 0.00 0.00 0.02 0.27 0.56 0.09
1.2: 0.83 0.18 0.07 0.01 0.00 0.03 0.39 0.65 0.18
1.4: 1.07 0.25 0.08 0.01 0.00 0.03 0.50 0.67 0.40
1.6: 1.16 0.25 0.06 0.01 0.00 0.03 0.60 0.39 0.77
1.8: 1.28 0.31 0.05 0.01 0.00 0.04 0.65 0.24 1.05
2.0: 1.24 0.39 0.05 0.01 0.00 0.04 0.52 0.21 1.04
2.2: 1.13 0.47 0.04 0.01 0.00 0.05 0.31 0.09 1.04
2.4: 1.25 0.56 0.06 0.01 0.00 0.06 0.28 0.10 1.15
2.6: 0.98 0.38 0.05 0.01 0.00 0.06 0.26 0.12 0.86
2.8: 0.79 0.28 0.05 0.01 0.00 0.06 0.23 0.11 0.69
3.0: 0.77 0.24 0.05 0.02 0.00 0.06 0.23 0.11 0.66
3.2: 0.61 0.14 0.04 0.02 0.00 0.07 0.17 0.18 0.43
3.4: 0.48 0.07 0.04 0.02 0.00 0.10 0.06 0.24 0.25
3.6: 0.52 0.06 0.04 0.04 0.00 0.12 0.03 0.28 0.24
3.8: 0.55 0.05 0.04 0.05 0.00 0.12 0.03 0.31 0.25
4.0: 0.55 0.04 0.04 0.06 0.00 0.12 0.02 0.29 0.26
4.2: 0.61 0.04 0.04 0.07 0.00 0.11 0.02 0.32 0.29
4.4: 0.76 0.04 0.06 0.10 0.00 0.14 0.02 0.37 0.39
4.6: 0.66 0.03 0.05 0.09 0.00 0.12 0.02 0.35 0.31

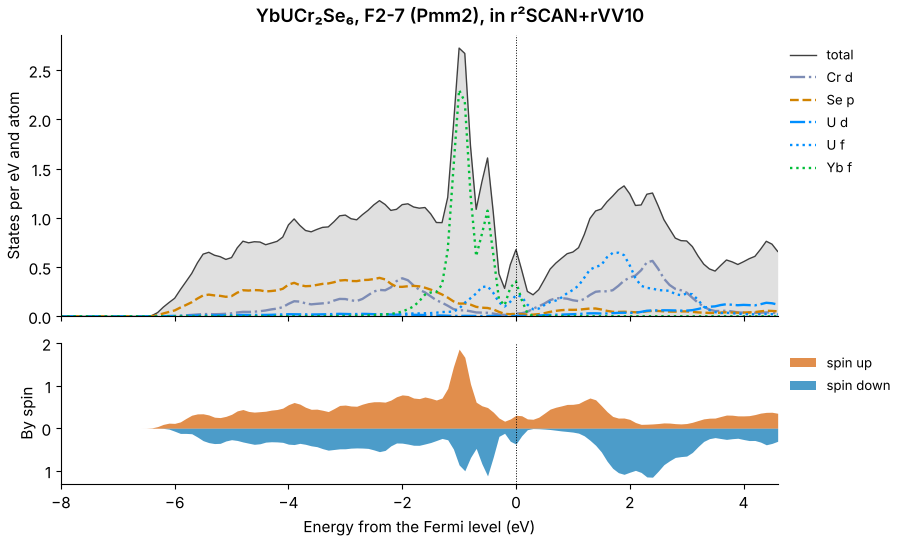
Density of states of F2-7, smeared by 0.1 eV. It is a metal. No bands along a path were calculated for this cell of 40 atoms.

F3-1, one ordering of polymorph F3, has 20 atoms in the cell that was calculated.
Its relaxation, from the learned potential's structure, with the volume in Å³/atom, the pressure in GPa, the largest force in eV/Å and the energy in meV/atom above the last step's:
22.255 -0.29 0.456 +3.79
22.255 -0.25 0.453 +3.78
21.813 +1.23 0.439 +4.58
22.146 +0.13 0.130 -0.74
22.181 -0.01 0.157 -0.98
22.164 +0.06 0.203 -0.72
22.168 +0.06 0.056 -0.94
22.167 0.00 0.158 -0.95
22.168 -0.01 0.224 -0.95
22.152 +0.02 0.125 -0.66
22.157 +0.08 0.119 -0.99
22.156 +0.06 0.149 -0.96
22.161 +0.06 0.057 -0.97
22.187 +0.01 0.114 -0.89
22.167 +0.04 0.146 -0.99
22.171 +0.06 0.282 -0.97
22.167 +0.04 0.279 -0.97
22.172 -0.05 0.196 -1.00
22.148 +0.04 0.132 -1.00
22.126 +0.17 0.175 -0.97
22.147 +0.03 0.050 -1.01
22.148 +0.04 0.130 -1.01
22.144 +0.14 0.175 -1.00
22.145 +0.09 0.125 -0.87
22.149 +0.09 0.066 -0.99
22.169 -0.04 0.203 -0.92
22.157 +0.07 0.073 -0.99
22.147 +0.09 0.054 -0.86
22.593 -1.32 0.094 +1.03
22.157 +0.09 0.065 -0.93
22.165 +0.09 0.208 -0.89
22.171 +0.02 0.177 -0.86
22.179 -0.04 0.226 -0.20
22.163 +0.13 0.160 -0.84
22.192 -0.01 0.310 0.00
The relaxation didn't finish. Its last structure:
P21/m; a 10.845, b 3.877, c 11.104, α 90.0, β 108.3, γ 90.0
Yb 2e 0.825 0.750 0.494
U 2e 0.437 0.750 0.293
Cr 2e 0.053 0.750 0.153
Cr 2e 0.343 0.750 0.924
Se 2e 0.011 0.750 0.364
Se 2e 0.688 0.750 0.226
Se 2e 0.104 0.750 0.941
Se 2e 0.573 0.750 0.915
Se 2e 0.780 0.750 0.745
Se 2e 0.387 0.750 0.544
Yb has 7 Se at 2.76–2.98 Å; U has 8 Se at 2.92–3.03 Å; Cr has 6 Se at 2.51–2.66 Å.
By those neighbours, the Yb polyhedra share edges with one another and form chains; the U polyhedra share edges and faces with one another and form chains; the Cr polyhedra share corners and edges with one another and form sheets. All the bonds between cations and anions together form a three-dimensional network.

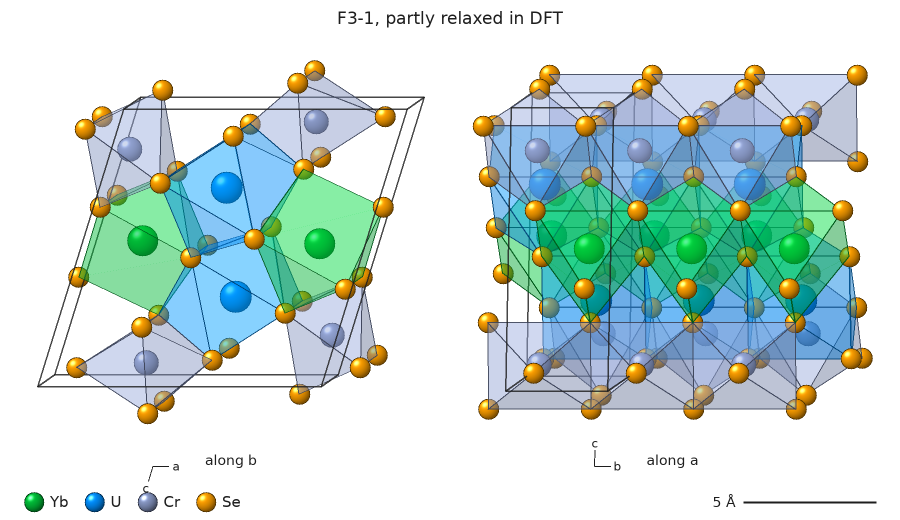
F3-1, partly relaxed in DFT, seen along b (left) and along a (right), with its conventional cell outlined. Polyhedra are drawn round Yb, U and Cr.

Volume 22.16 Å³/atom. Energy +29.4 meV/atom above DFT's lowest, where the learned potential had +7.4 above its own lowest of these.
On the final k-mesh, 9×4×3, the largest force is 0.104 eV/Å.
It is a metal, with 0.499 states per eV and atom at the Fermi level (0.499 up and 0.000 down), whose weight in the atoms' spheres is 50% Yb f, 36% U f, 6% Se p and 5% Cr d.
The net moment's size is 16.00 μB for the 20 atoms, with Cr 2.90 to 2.92, Se -0.17 to -0.06, Yb -0.46 and U 2.47 in the atoms' spheres.
The relaxation and the bands in r²SCAN+rVV10 took 5354 s on 60 CPU cores (AMD EPYC), not counting earlier runs of it.
The bands nearest the Fermi level, in eV from it, for the up spin:
Γ: -0.43 -0.43 -0.35 -0.35 -0.29 -0.18 -0.16 0.00 0.01 0.33 0.46 0.80 0.83 0.85 0.99 1.03
Z: -0.58 -0.58 -0.54 -0.54 -0.47 -0.47 -0.05 -0.05 0.02 0.02 0.40 0.40 0.71 0.71 1.07 1.07
D: -0.57 -0.57 -0.53 -0.53 -0.49 -0.49 -0.04 -0.04 0.01 0.01 0.40 0.40 0.70 0.70 0.94 0.94
B: -0.50 -0.41 -0.40 -0.31 -0.28 -0.27 -0.08 -0.02 0.00 0.23 0.47 0.65 0.85 0.87 0.95 0.96
A: -0.50 -0.42 -0.42 -0.42 -0.28 -0.27 -0.15 -0.04 0.17 0.23 0.23 0.68 0.70 0.84 1.01 1.08
E: -0.56 -0.56 -0.53 -0.53 -0.49 -0.49 -0.07 -0.07 0.08 0.08 0.48 0.48 0.73 0.73 0.83 0.83
C_2: -0.56 -0.56 -0.52 -0.52 -0.48 -0.48 -0.08 -0.08 0.07 0.07 0.52 0.52 0.69 0.69 0.81 0.81
Y_2: -0.48 -0.46 -0.42 -0.39 -0.36 -0.17 -0.06 -0.01 0.13 0.17 0.58 0.63 0.74 0.81 0.83 1.10
0.5 of the way from Γ to Z: -0.58 -0.54 -0.52 -0.49 -0.46 -0.39 -0.06 -0.02 0.02 0.05 0.41 0.68 0.80 0.80 0.90 0.94
0.5 of the way from Z to D: -0.57 -0.57 -0.53 -0.53 -0.48 -0.48 -0.05 -0.05 0.01 0.01 0.40 0.40 0.74 0.74 0.96 0.96
0.5 of the way from D to B: -0.58 -0.53 -0.50 -0.46 -0.45 -0.39 -0.06 -0.02 0.03 0.10 0.28 0.49 0.56 0.78 0.80 0.97
0.5 of the way from B to Γ: -0.49 -0.43 -0.34 -0.34 -0.30 -0.25 -0.14 0.00 0.02 0.28 0.46 0.71 0.84 0.89 0.90 1.01
0.5 of the way from Γ to A: -0.48 -0.45 -0.36 -0.33 -0.32 -0.30 -0.16 -0.03 0.08 0.29 0.42 0.66 0.76 0.83 1.01 1.02
0.5 of the way from A to E: -0.57 -0.52 -0.49 -0.46 -0.46 -0.39 -0.12 -0.07 0.03 0.04 0.46 0.55 0.60 0.62 0.78 0.78
0.5 of the way from E to Z: -0.56 -0.56 -0.53 -0.53 -0.48 -0.48 -0.06 -0.06 0.06 0.06 0.41 0.41 0.73 0.73 0.92 0.92
0.5 of the way from Z to C_2: -0.57 -0.57 -0.53 -0.53 -0.47 -0.47 -0.07 -0.07 0.04 0.04 0.45 0.45 0.70 0.70 0.96 0.96
0.5 of the way from C_2 to Y_2: -0.57 -0.51 -0.50 -0.50 -0.43 -0.40 -0.07 -0.01 -0.01 0.07 0.45 0.58 0.73 0.74 0.85 0.87
0.5 of the way from Y_2 to Γ: -0.47 -0.43 -0.38 -0.38 -0.36 -0.18 -0.11 -0.03 0.07 0.28 0.50 0.74 0.80 0.83 0.90 1.02
The bands nearest the Fermi level, in eV from it, for the down spin:
Γ: -1.10 -1.08 -1.01 -0.91 -0.88 -0.77 -0.69 -0.32 0.61 1.09 1.11 1.26 1.61 1.62 1.67 1.84
Z: -1.16 -1.16 -1.12 -1.12 -1.07 -1.07 -1.01 -1.01 1.44 1.44 1.66 1.66 1.82 1.82 1.88 1.88
D: -1.17 -1.17 -1.13 -1.13 -1.06 -1.06 -0.99 -0.99 1.50 1.50 1.69 1.69 1.79 1.79 1.91 1.91
B: -1.13 -1.12 -1.02 -0.99 -0.92 -0.83 -0.75 -0.63 0.81 0.97 1.00 1.24 1.56 1.64 1.65 1.84
A: -1.13 -1.06 -1.05 -1.02 -0.91 -0.84 -0.72 -0.71 0.72 0.80 1.19 1.27 1.46 1.64 1.74 1.80
E: -1.16 -1.16 -1.12 -1.12 -1.08 -1.08 -0.95 -0.95 1.40 1.40 1.58 1.58 1.83 1.83 1.90 1.90
C_2: -1.15 -1.15 -1.12 -1.12 -1.07 -1.07 -0.97 -0.97 1.42 1.42 1.52 1.52 1.79 1.79 1.93 1.93
Y_2: -1.14 -1.11 -1.10 -1.00 -0.90 -0.81 -0.68 -0.46 0.77 0.82 1.11 1.27 1.56 1.64 1.75 1.83
0.5 of the way from Γ to Z: -1.15 -1.14 -1.14 -1.09 -1.08 -1.01 -0.91 -0.64 1.24 1.50 1.56 1.65 1.70 1.72 1.77 1.79
0.5 of the way from Z to D: -1.16 -1.16 -1.13 -1.13 -1.07 -1.07 -1.00 -1.00 1.47 1.47 1.68 1.68 1.83 1.83 1.87 1.87
0.5 of the way from D to B: -1.16 -1.15 -1.13 -1.13 -1.01 -0.93 -0.84 -0.71 1.32 1.48 1.57 1.62 1.65 1.72 1.74 1.76
0.5 of the way from B to Γ: -1.10 -1.10 -1.03 -1.00 -0.85 -0.82 -0.75 -0.46 0.67 1.03 1.10 1.25 1.58 1.63 1.64 1.85
0.5 of the way from Γ to A: -1.11 -1.06 -1.01 -0.97 -0.89 -0.74 -0.74 -0.65 0.61 0.98 1.16 1.26 1.52 1.65 1.66 1.84
0.5 of the way from A to E: -1.16 -1.16 -1.13 -1.09 -1.02 -0.97 -0.88 -0.74 1.33 1.39 1.50 1.60 1.68 1.70 1.76 1.81
0.5 of the way from E to Z: -1.16 -1.16 -1.12 -1.12 -1.07 -1.07 -0.99 -0.99 1.46 1.46 1.57 1.57 1.82 1.82 1.90 1.90
0.5 of the way from Z to C_2: -1.16 -1.16 -1.12 -1.12 -1.07 -1.07 -0.99 -0.99 1.43 1.43 1.58 1.58 1.80 1.80 1.92 1.92
0.5 of the way from C_2 to Y_2: -1.16 -1.15 -1.11 -1.11 -1.08 -1.01 -0.85 -0.80 1.29 1.37 1.57 1.58 1.66 1.68 1.70 1.77
0.5 of the way from Y_2 to Γ: -1.11 -1.10 -1.05 -0.96 -0.91 -0.73 -0.71 -0.42 0.66 0.97 1.14 1.27 1.56 1.65 1.67 1.85
The density of states per eV and atom, smeared by 0.1 eV, against the energy in eV from the Fermi level. An orbital's share counts only what lies in the atoms' spheres. Energies with no states are left out. Columns: total, Cr d, Se p, Yb d, Yb f, U d, U f, up, down.
-6.2: 0.08 0.00 0.03 0.00 0.00 0.00 0.00 0.08 0.00
-6.0: 0.22 0.01 0.07 0.00 0.00 0.00 0.00 0.18 0.04
-5.8: 0.40 0.01 0.13 0.00 0.00 0.01 0.00 0.22 0.18
-5.6: 0.49 0.02 0.16 0.00 0.00 0.01 0.00 0.25 0.24
-5.4: 0.51 0.02 0.17 0.00 0.00 0.01 0.00 0.27 0.24
-5.2: 0.60 0.02 0.21 0.00 0.00 0.01 0.00 0.28 0.31
-5.0: 0.61 0.02 0.21 0.00 0.00 0.01 0.00 0.30 0.30
-4.8: 0.65 0.03 0.23 0.00 0.00 0.01 0.00 0.34 0.31
-4.6: 0.75 0.05 0.27 0.00 0.00 0.02 0.00 0.42 0.34
-4.4: 0.72 0.05 0.26 0.00 0.00 0.02 0.00 0.35 0.37
-4.2: 0.70 0.07 0.25 0.00 0.00 0.01 0.01 0.40 0.30
-4.0: 0.77 0.09 0.27 0.00 0.00 0.02 0.01 0.45 0.32
-3.8: 0.88 0.11 0.32 0.00 0.00 0.02 0.01 0.50 0.39
-3.6: 0.96 0.13 0.34 0.01 0.00 0.02 0.01 0.56 0.40
-3.4: 1.06 0.15 0.38 0.01 0.00 0.03 0.01 0.57 0.49
-3.2: 1.03 0.15 0.38 0.01 0.00 0.03 0.01 0.53 0.50
-3.0: 1.02 0.15 0.38 0.01 0.01 0.02 0.02 0.49 0.53
-2.8: 1.10 0.20 0.39 0.01 0.01 0.02 0.02 0.59 0.51
-2.6: 1.17 0.25 0.40 0.01 0.01 0.02 0.02 0.68 0.50
-2.4: 1.26 0.33 0.40 0.01 0.02 0.02 0.02 0.71 0.55
-2.2: 1.31 0.45 0.34 0.01 0.05 0.02 0.02 0.79 0.52
-2.0: 1.25 0.35 0.32 0.01 0.18 0.01 0.02 0.69 0.56
-1.8: 1.18 0.30 0.28 0.01 0.27 0.01 0.03 0.64 0.54
-1.6: 0.95 0.23 0.25 0.01 0.18 0.01 0.03 0.54 0.41
-1.4: 0.90 0.11 0.20 0.01 0.35 0.01 0.02 0.37 0.53
-1.2: 2.36 0.08 0.15 0.01 1.93 0.01 0.02 0.74 1.61
-1.0: 2.10 0.07 0.18 0.01 1.60 0.01 0.05 1.04 1.06
-0.8: 1.05 0.04 0.15 0.01 0.49 0.01 0.21 0.73 0.32
-0.6: 1.40 0.03 0.08 0.00 0.87 0.01 0.30 1.29 0.11
-0.4: 0.90 0.03 0.07 0.00 0.42 0.01 0.30 0.87 0.03
-0.2: 0.29 0.01 0.02 0.00 0.10 0.00 0.12 0.28 0.00
0.0: 0.64 0.02 0.04 0.00 0.31 0.00 0.22 0.64 0.00
0.2: 0.22 0.03 0.02 0.00 0.08 0.00 0.06 0.22 0.00
0.4: 0.25 0.13 0.03 0.00 0.01 0.01 0.03 0.25 0.00
0.6: 0.41 0.17 0.05 0.00 0.00 0.02 0.07 0.39 0.02
0.8: 0.58 0.18 0.07 0.00 0.00 0.02 0.17 0.52 0.06
1.0: 0.65 0.15 0.07 0.00 0.00 0.02 0.27 0.57 0.08
1.2: 1.01 0.19 0.09 0.01 0.00 0.04 0.49 0.85 0.16
1.4: 1.02 0.22 0.09 0.01 0.00 0.04 0.46 0.68 0.34
1.6: 1.05 0.25 0.06 0.01 0.00 0.03 0.48 0.40 0.65
1.8: 1.36 0.30 0.05 0.01 0.00 0.04 0.73 0.38 0.98
2.0: 1.17 0.35 0.03 0.01 0.00 0.03 0.54 0.07 1.10
2.2: 1.04 0.41 0.03 0.01 0.00 0.04 0.34 0.04 1.00
2.4: 1.21 0.55 0.04 0.01 0.00 0.05 0.30 0.06 1.15
2.6: 1.05 0.47 0.04 0.01 0.00 0.04 0.27 0.04 1.01
2.8: 0.88 0.35 0.05 0.02 0.00 0.04 0.23 0.10 0.78
3.0: 0.96 0.32 0.07 0.03 0.00 0.08 0.21 0.23 0.73
3.2: 0.77 0.15 0.06 0.04 0.00 0.10 0.16 0.35 0.43
3.4: 0.59 0.07 0.05 0.05 0.00 0.09 0.11 0.29 0.30
3.6: 0.51 0.05 0.04 0.05 0.00 0.09 0.06 0.22 0.29
3.8: 0.61 0.04 0.05 0.05 0.00 0.14 0.05 0.32 0.30
4.0: 0.63 0.03 0.05 0.05 0.00 0.17 0.05 0.32 0.31
4.2: 0.60 0.03 0.05 0.05 0.00 0.15 0.03 0.28 0.32
4.4: 0.63 0.03 0.05 0.06 0.00 0.15 0.03 0.28 0.34
4.6: 0.58 0.03 0.04 0.06 0.00 0.13 0.02 0.25 0.33
4.8: 0.56 0.03 0.04 0.08 0.00 0.11 0.02 0.26 0.31
5.0: 0.56 0.02 0.05 0.08 0.00 0.10 0.01 0.25 0.31
5.2: 0.56 0.02 0.05 0.08 0.00 0.09 0.01 0.26 0.30
5.4: 0.55 0.02 0.04 0.09 0.00 0.07 0.01 0.30 0.25

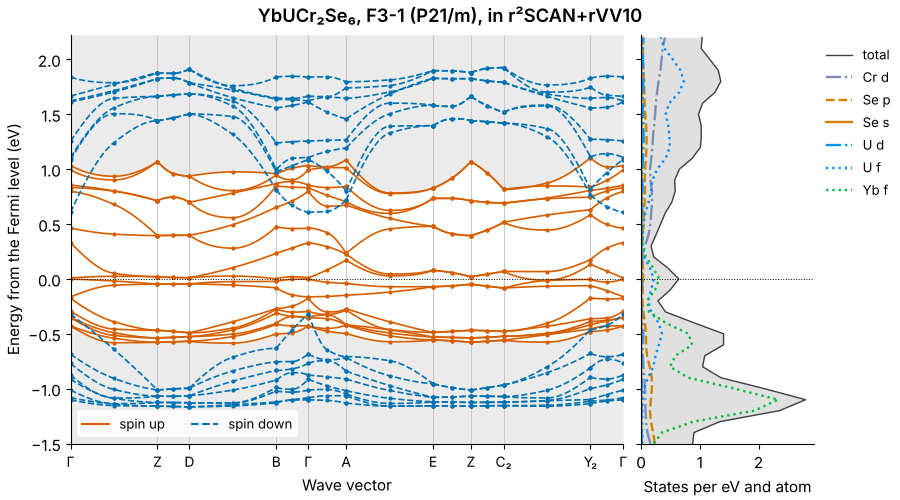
Bands and density of states of F3-1, in its cell of 20 atoms. It is a metal. Dots are calculated levels and lines join them in order of energy; only 16 bands round the Fermi level were kept for each spin, and any others lie in the grey areas.
